# Raman spectrum: Ca3Sc2P4O16, polymorph F1

The nominal charges in Ca3Sc2P4O16 are Ca +2, Sc +3, P +5 and O -2.

The state of this polymorph that was run is F1-1.

## The Raman tensors

A vibration scatters light if it changes the polarisability. The modes are from r²SCAN+rVV10. Third-order perturbation theory in r²SCAN, in our DFT code, gives how a shift of each atom changes the cell's polarisability. It also gives an estimate of its own error.

It returned these slopes of the polarisability in Å², for a shift of each atom along each axis, and 0.0321 Å² as its estimate of any one's error. They were then made to sum to zero over the atoms, and averaged over the symmetry.

| Atom | Shift | xx | yy | zz | yz | xz | xy |
| --- | --- | --- | --- | --- | --- | --- | --- |
| O1 | x | 2.2959 | 1.2454 | 0.8907 | 0.3529 | -0.6092 | 0.0496 |
| O1 | y | -0.5138 | 0.1498 | 0.2804 | -2.6431 | 0.4595 | -0.2999 |
| O1 | z | -0.0289 | -0.5334 | -1.5598 | 3.1119 | -0.3665 | 1.2213 |
| O2 | x | -1.2084 | -0.0108 | 0.2623 | 1.9620 | -1.1685 | -0.8253 |
| O2 | y | 0.4448 | -0.8853 | -1.1183 | -1.9510 | 1.1111 | 0.5781 |
| O2 | z | 0.0093 | -0.5817 | -1.1601 | -3.1564 | 1.7745 | 0.6895 |
| O3 | x | -1.8044 | -0.9796 | -0.7403 | -0.4766 | 0.4056 | 1.2385 |
| O3 | y | 1.5337 | 1.7370 | 2.0276 | 1.3927 | -0.0717 | -0.6833 |
| O3 | z | 1.5124 | 1.4937 | 5.2068 | 1.0541 | -0.2466 | -0.4804 |
| O4 | x | 0.6325 | -0.0042 | 0.8370 | -0.5454 | 0.1635 | 1.6375 |
| O4 | y | 2.4061 | 2.5858 | 2.3164 | -1.1192 | 0.0653 | 0.8084 |
| O4 | z | -1.0424 | -2.0780 | -1.2385 | 0.7495 | 1.2661 | -0.2564 |
| O5 | x | -0.6656 | -0.0307 | -0.1568 | -0.0215 | 0.2180 | 0.7960 |
| O5 | y | 2.9804 | 5.9771 | 1.5003 | -0.8359 | -0.1340 | -0.1428 |
| O5 | z | -0.1580 | -0.7340 | -0.6916 | 0.7704 | 0.4407 | 0.1305 |
| O6 | x | -1.5262 | -0.8153 | -0.5778 | 0.6815 | 0.4963 | -0.2824 |
| O6 | y | -1.3436 | 1.2237 | -0.0952 | 2.8629 | 0.0150 | 0.5124 |
| O6 | z | 0.4438 | 1.5261 | 1.0456 | 1.5934 | -0.4910 | 0.7154 |
| O7 | x | 0.6611 | 0.2903 | -0.5101 | 0.5986 | 1.7691 | 0.5979 |
| O7 | y | -0.3851 | -2.7652 | -1.8967 | 1.5474 | 0.5421 | 0.2425 |
| O7 | z | 1.5189 | 1.7893 | 2.3334 | -1.2322 | 0.7177 | 0.8318 |
| O8 | x | 0.7387 | -0.1444 | 1.0941 | 0.4837 | -0.1615 | -0.3783 |
| O8 | y | 0.5696 | -7.1502 | 0.2801 | 1.7905 | 0.4243 | -1.7849 |
| O8 | z | 0.3112 | 1.8524 | 0.4195 | -1.4726 | -0.3311 | 0.6446 |
| O9 | x | 0.2959 | -0.7003 | 0.6275 | -1.3485 | 2.5050 | -0.5718 |
| O9 | y | 0.1924 | 0.8823 | -0.5313 | 0.8445 | -1.2960 | 0.8138 |
| O9 | z | 2.0587 | 0.0890 | 2.4142 | -1.4636 | 2.5539 | -0.5984 |
| O10 | x | 2.9077 | 0.8537 | 1.7583 | -0.0356 | 0.4434 | -0.8561 |
| O10 | y | -2.0774 | -2.8793 | -1.2845 | -0.1259 | 0.5319 | 0.6157 |
| O10 | z | 0.6142 | 0.6456 | 0.5672 | 0.2594 | 1.6580 | 0.4860 |
| O11 | x | 1.2343 | -0.5352 | 2.1559 | 0.1222 | -1.7699 | 1.5704 |
| O11 | y | 0.3427 | -0.3942 | 1.0216 | 0.7546 | -0.5793 | 0.4454 |
| O11 | z | 0.3508 | 2.0356 | 1.3039 | 0.5437 | 2.5795 | -0.6328 |
| O12 | x | 0.9781 | 0.6080 | 0.6566 | 0.0063 | 0.0211 | -0.0285 |
| O12 | y | 1.2748 | -4.7160 | 0.4451 | -2.4033 | 0.3101 | -0.6722 |
| O12 | z | 0.0780 | -2.2119 | -3.0650 | -1.5095 | 0.2203 | 0.3183 |
| O13 | x | -3.0777 | 1.0096 | 0.3697 | 0.4751 | -2.9122 | 1.7268 |
| O13 | y | 1.4135 | -1.8335 | 0.1367 | -0.6489 | 1.2026 | -0.7131 |
| O13 | z | -2.5505 | -0.1471 | -0.8059 | -0.3038 | -2.2674 | 1.7015 |
| O14 | x | -6.0442 | -0.4677 | -1.7919 | -0.1806 | 2.0207 | 2.2683 |
| O14 | y | 1.0081 | -0.3898 | 0.5095 | -0.3390 | -0.4102 | -1.3612 |
| O14 | z | 1.5679 | -1.1456 | -0.3752 | 0.2356 | -1.8436 | -0.3070 |
| O15 | x | -3.4511 | -0.5251 | -1.6670 | 0.8282 | 1.7267 | -1.0429 |
| O15 | y | -0.6692 | -0.1242 | -1.0676 | 0.0421 | 1.2242 | -1.2464 |
| O15 | z | 0.2221 | -0.9352 | -0.2195 | -1.2504 | -1.8038 | 1.0751 |
| O16 | x | -2.2862 | -1.0838 | -1.4667 | -0.0061 | 0.3807 | -0.4213 |
| O16 | y | -1.5701 | -4.6873 | -1.3599 | 0.0319 | -0.0251 | 0.2328 |
| O16 | z | 0.5907 | 0.2674 | 0.3754 | 0.1417 | -0.8859 | 0.1069 |
| O17 | x | -2.0563 | -1.1686 | -0.8978 | -0.4518 | -0.6262 | -0.2797 |
| O17 | y | -1.3219 | 0.4531 | 0.5603 | -2.5651 | 0.0825 | 0.1345 |
| O17 | z | -0.7236 | -2.0244 | -3.2359 | 2.1128 | -0.7745 | -0.3461 |
| O18 | x | 0.5355 | -0.0664 | 0.6395 | 1.6822 | -2.3324 | -1.3170 |
| O18 | y | -0.0406 | 0.3936 | -0.5701 | -1.4160 | 1.3082 | 1.1424 |
| O18 | z | -1.8606 | -0.9652 | -2.2148 | -1.6104 | 1.8884 | 1.1383 |
| O19 | x | -2.1358 | -1.3810 | -0.7234 | -0.6599 | 0.6588 | 1.4087 |
| O19 | y | 1.4693 | 1.9137 | 1.0123 | 1.2522 | -0.4889 | -0.9199 |
| O19 | z | 1.2514 | 1.2129 | 3.5063 | 0.7810 | -0.7610 | -0.2761 |
| O20 | x | -2.3634 | -1.7840 | -0.9170 | 0.8343 | -0.7558 | 1.2705 |
| O20 | y | 1.0245 | 1.5046 | 0.6124 | -1.3119 | 0.7757 | -0.9683 |
| O20 | z | -1.3007 | -1.2655 | -4.1166 | 0.5774 | -0.5668 | 0.3978 |
| O21 | x | -0.3910 | -0.6172 | -0.2997 | 0.1954 | 0.4478 | 0.8436 |
| O21 | y | 2.2253 | 5.5558 | 1.4616 | -1.4020 | 0.6506 | -0.0653 |
| O21 | z | -0.2440 | -1.6161 | -0.8744 | 0.9489 | 0.2357 | -0.2410 |
| O22 | x | -2.3825 | 0.3168 | -0.0670 | 0.7936 | -2.4619 | 1.7647 |
| O22 | y | 1.3669 | -1.4780 | -0.0286 | -1.0998 | 0.7151 | -0.9518 |
| O22 | z | -2.3930 | -0.9542 | -1.8310 | 0.1651 | -1.9796 | 1.5532 |
| O23 | x | 1.1106 | 0.9884 | 1.2972 | -0.1429 | 0.3634 | -0.0220 |
| O23 | y | 0.7998 | -5.2086 | -0.8441 | -2.0703 | 0.3247 | -0.2014 |
| O23 | z | 0.7055 | -1.5429 | 0.2567 | -1.5233 | -0.0326 | -0.2914 |
| O24 | x | 1.3015 | 0.2811 | 1.1706 | 0.4375 | -0.3008 | -0.3717 |
| O24 | y | 1.0073 | -4.5062 | -0.3621 | 1.6795 | 0.0068 | -1.3694 |
| O24 | z | -0.4988 | 1.2804 | -0.5607 | -1.0849 | -0.3110 | 0.9462 |
| O25 | x | 1.1760 | -0.2976 | 0.2491 | -0.9899 | 2.6511 | -0.7204 |
| O25 | y | 0.2395 | 1.2161 | -0.1241 | 0.5704 | -1.2497 | 0.8376 |
| O25 | z | 1.8160 | 0.6892 | 1.8883 | -0.8740 | 2.8490 | -1.0202 |
| O26 | x | 5.2173 | 1.0151 | 2.6928 | 0.1036 | 0.1485 | -1.1608 |
| O26 | y | -1.0116 | -0.4877 | -0.9279 | -0.1577 | 0.1655 | 1.1268 |
| O26 | z | 0.0718 | -0.2358 | -0.3826 | -0.0831 | 2.1478 | 0.3505 |
| O27 | x | 2.6113 | 0.2421 | 2.5098 | -0.1806 | -1.4733 | 1.9672 |
| O27 | y | 1.1647 | 0.6079 | 1.1442 | 0.5969 | -0.5921 | 0.9236 |
| O27 | z | -0.0342 | 1.3109 | 0.2592 | 1.2393 | 1.8350 | -0.2022 |
| O28 | x | -0.9335 | -0.2837 | -0.5343 | 0.2962 | 0.6063 | -0.0804 |
| O28 | y | -1.3180 | 2.5527 | -0.1598 | 2.7586 | 0.0803 | 0.2803 |
| O28 | z | 0.2633 | 2.8668 | 1.8786 | 2.0510 | -0.4843 | 0.9016 |
| O29 | x | 1.3406 | -0.5045 | 1.6358 | 0.0276 | 1.5683 | 2.3634 |
| O29 | y | 1.3169 | 0.5072 | 1.0861 | -0.9089 | 0.7356 | 1.2272 |
| O29 | z | -0.3461 | -1.8341 | -1.3101 | 0.9334 | 1.8667 | 0.5287 |
| O30 | x | -2.7086 | 0.2521 | 0.4043 | -0.5825 | 2.3287 | 1.7042 |
| O30 | y | 1.0588 | -1.8161 | -0.5845 | 0.9391 | -0.6827 | -0.8236 |
| O30 | z | 2.6141 | 1.1326 | 1.3043 | -0.2052 | -1.9074 | -1.5090 |
| O31 | x | -2.7532 | -0.7524 | -2.2389 | -0.2409 | 0.1197 | -1.6789 |
| O31 | y | -1.1545 | -1.0108 | -1.6975 | -0.2773 | -0.0346 | -1.3123 |
| O31 | z | 0.2930 | -0.1057 | 0.1202 | -1.2451 | -1.4735 | 0.2062 |
| O32 | x | -4.0969 | -1.1326 | -2.2234 | -0.5463 | -0.1256 | -1.0739 |
| O32 | y | -1.3643 | -1.0716 | -1.1991 | -0.2513 | -0.0968 | -0.7012 |
| O32 | z | -0.8851 | -0.1301 | -0.1914 | 0.1133 | -1.4717 | -0.4524 |
| P1 | x | 0.2095 | 0.0844 | -0.2866 | -1.3001 | -2.5366 | 1.7729 |
| P1 | y | -2.0715 | -1.3606 | 0.4314 | 2.2100 | -1.8340 | -0.4002 |
| P1 | z | -0.8579 | 0.8088 | 0.2732 | 3.2656 | -3.7230 | -0.0468 |
| P2 | x | 1.0185 | 0.0035 | 0.1677 | 1.6469 | -0.4411 | 0.5258 |
| P2 | y | 1.6973 | -0.9036 | 0.9269 | 0.5421 | 0.0589 | 0.5268 |
| P2 | z | 0.0044 | -1.8876 | 0.6154 | -4.8221 | 0.4200 | -1.6795 |
| P3 | x | 2.2424 | 0.9154 | -0.7391 | 0.1125 | 3.9335 | -2.7683 |
| P3 | y | -1.5898 | 4.9270 | -2.3044 | -1.4265 | 0.5381 | 1.5153 |
| P3 | z | 1.2024 | -1.3593 | -1.9066 | -0.2602 | 2.5201 | -1.1982 |
| P4 | x | 2.5795 | -1.3136 | -0.2262 | 0.4899 | -2.9311 | -2.9267 |
| P4 | y | -2.3027 | 2.4582 | -1.1639 | 1.3889 | -0.1104 | 0.6786 |
| P4 | z | -1.6722 | 0.9476 | 0.1989 | 1.9604 | -0.7851 | -1.0919 |
| P5 | x | -1.7685 | 0.2751 | -0.2571 | -0.2137 | -0.1866 | 2.6453 |
| P5 | y | -1.8620 | -2.3163 | 0.9488 | 0.9919 | -0.3379 | -0.0368 |
| P5 | z | 0.2490 | 0.8760 | 0.0318 | 2.8411 | -4.6699 | -0.8738 |
| P6 | x | -2.2521 | 2.4786 | -0.3333 | -0.2724 | -0.2041 | 0.6396 |
| P6 | y | 1.5143 | -0.3013 | 0.8089 | -0.3826 | -0.2189 | -1.3258 |
| P6 | z | -0.0330 | -0.5198 | 1.4594 | -4.2068 | 0.0126 | -0.3310 |
| P7 | x | 1.0580 | 0.8992 | -0.5383 | 0.4509 | 2.4973 | -2.6839 |
| P7 | y | -1.6957 | 2.7992 | -1.0679 | -1.6550 | 1.2238 | 0.8055 |
| P7 | z | 0.9148 | -0.5900 | -0.9179 | -0.8065 | 3.0069 | -1.0684 |
| P8 | x | 1.6500 | 0.6782 | -0.6847 | -0.8340 | -2.6291 | -3.4748 |
| P8 | y | -1.4088 | 3.3309 | -0.6920 | 1.6625 | -1.9106 | -0.5017 |
| P8 | z | -1.2074 | 0.5884 | 2.0517 | -0.2723 | 2.6343 | 0.7808 |
| Ca1 | x | 0.4043 | 0.2581 | -0.0739 | -0.0001 | -0.1253 | -0.9806 |
| Ca1 | y | -0.5567 | -0.0781 | 0.0728 | 0.0480 | -0.6080 | -0.0758 |
| Ca1 | z | -0.1769 | 0.0580 | -0.1204 | 0.0759 | -1.2035 | 0.4088 |
| Ca2 | x | -0.2977 | -0.4276 | -0.5166 | -0.5187 | -0.0204 | -0.1687 |
| Ca2 | y | 0.8460 | -0.9523 | 0.4256 | -0.2409 | -1.1648 | -0.2110 |
| Ca2 | z | 0.3057 | -1.2013 | -0.8991 | 0.0985 | -0.6829 | 0.6330 |
| Ca3 | x | 0.2112 | -0.7093 | 0.0141 | -0.0209 | -0.0808 | -0.5638 |
| Ca3 | y | -0.0848 | 0.0665 | -0.3938 | 0.8194 | -0.0096 | 0.1020 |
| Ca3 | z | -1.2920 | 1.3134 | -0.1415 | 0.6580 | -0.3187 | -0.1789 |
| Ca4 | x | 0.6236 | -1.2679 | -0.0024 | -0.0139 | -0.1128 | -1.0940 |
| Ca4 | y | -0.7492 | 0.7890 | -0.0320 | 0.2636 | 0.2283 | -0.6911 |
| Ca4 | z | 0.1613 | 0.1979 | 0.4945 | -0.1128 | -0.6264 | -0.4701 |
| Ca5 | x | 0.7256 | -0.6883 | -0.6593 | 0.0507 | 0.2234 | -0.4501 |
| Ca5 | y | 0.0288 | -0.6712 | 0.2776 | -0.6669 | -0.2612 | 0.1255 |
| Ca5 | z | 0.5709 | -0.3532 | 0.5864 | 0.2610 | -0.7092 | -0.1698 |
| Ca6 | x | 0.0215 | -0.1061 | -0.3381 | -0.1230 | -0.6444 | -0.4394 |
| Ca6 | y | -0.3144 | 0.0242 | 0.3202 | 1.3063 | -0.0321 | 0.2441 |
| Ca6 | z | -0.8248 | 1.1577 | -0.3459 | 0.0233 | -0.3794 | -0.0036 |
| Sc1 | x | 2.7246 | 1.7992 | 1.1381 | -2.7292 | -1.2562 | -0.2086 |
| Sc1 | y | -1.1215 | 2.6473 | 0.5841 | 0.0685 | -0.6182 | 1.2125 |
| Sc1 | z | -2.1329 | 0.5110 | -1.8533 | 0.1086 | 1.2342 | -0.1335 |
| Sc2 | x | 3.6401 | 1.2753 | -0.2940 | 0.0340 | -0.0591 | 0.0740 |
| Sc2 | y | 0.0053 | 3.2440 | -0.0352 | -1.6409 | -0.2894 | 0.6332 |
| Sc2 | z | -0.0971 | -1.2495 | -1.2702 | 0.5258 | -0.5813 | -0.2920 |
| Sc3 | x | 3.0658 | 1.7701 | -0.3543 | -0.3369 | 0.0908 | 0.1255 |
| Sc3 | y | -0.8638 | 0.7302 | -0.2578 | 1.5182 | -0.1208 | 1.2605 |
| Sc3 | z | -0.1078 | 1.2519 | 1.9299 | -0.0610 | 0.0715 | -0.6656 |
| Sc4 | x | 0.9916 | 0.2583 | -0.4552 | 0.1061 | 0.1370 | -0.1199 |
| Sc4 | y | -0.5399 | -0.2896 | 0.6076 | -0.3433 | 0.3967 | 0.4336 |
| Sc4 | z | 0.7663 | 0.2992 | 0.7669 | 0.3563 | -0.2551 | -0.9499 |

Summing over the atoms with a mode's eigenvector, over the roots of the masses, gives its Raman tensor, in Å²/√amu. A degenerate mode has one for each partner.

| cm⁻¹ | Symmetry | xx | yy | zz | yz | xz | xy |
| --- | --- | --- | --- | --- | --- | --- | --- |
| 52.0 | A | -0.088 | -0.002 | -0.021 | -0.021 | -0.040 | -0.004 |
| 76.4 | A | 0.047 | 0.084 | 0.021 | -0.016 | -0.041 | 0.004 |
| 80.1 | A | 0.081 | 0.091 | 0.009 | 0.002 | 0.026 | -0.019 |
| 86.6 | A | -0.125 | -0.030 | -0.032 | 0.004 | 0.124 | 0.009 |
| 93.3 | A | -0.064 | -0.005 | 0.020 | 0.024 | 0.119 | -0.029 |
| 96.1 | A | -0.014 | -0.043 | -0.001 | 0.073 | -0.059 | -0.035 |
| 102.9 | A | 0.020 | -0.071 | 0.053 | -0.050 | 0.109 | -0.036 |
| 106.5 | A | 0.006 | -0.060 | 0.007 | -0.021 | 0.092 | 0.017 |
| 112.1 | A | 0.019 | 0.128 | 0.063 | 0.076 | -0.005 | 0.065 |
| 114.7 | A | -0.093 | -0.086 | -0.008 | -0.051 | 0.020 | 0.014 |
| 121.0 | A | -0.008 | 0.019 | -0.114 | -0.018 | -0.058 | 0.039 |
| 124.0 | A | -0.039 | 0.027 | -0.022 | -0.170 | 0.075 | 0.093 |
| 128.5 | A | 0.168 | -0.180 | 0.079 | 0.035 | -0.061 | -0.037 |
| 131.7 | A | -0.001 | -0.035 | 0.022 | -0.040 | -0.082 | 0.000 |
| 136.1 | A | 0.176 | 0.070 | 0.067 | -0.060 | -0.142 | 0.107 |
| 140.7 | A | 0.074 | 0.090 | -0.032 | 0.018 | -0.085 | -0.054 |
| 142.4 | A | -0.044 | 0.114 | -0.084 | 0.013 | -0.021 | -0.097 |
| 146.8 | A | -0.129 | 0.017 | -0.055 | 0.006 | -0.004 | 0.013 |
| 157.2 | A | -0.270 | -0.102 | -0.139 | -0.079 | -0.103 | -0.240 |
| 160.1 | A | 0.034 | -0.120 | 0.042 | -0.033 | -0.084 | 0.058 |
| 161.5 | A | -0.053 | 0.207 | -0.087 | 0.078 | 0.029 | 0.060 |
| 165.2 | A | 0.227 | -0.143 | 0.097 | 0.040 | -0.020 | -0.186 |
| 166.8 | A | -0.125 | 0.014 | -0.201 | -0.116 | 0.004 | 0.062 |
| 169.1 | A | -0.103 | -0.069 | -0.058 | 0.012 | 0.043 | -0.073 |
| 175.3 | A | 0.108 | 0.057 | 0.051 | -0.028 | -0.033 | 0.170 |
| 176.4 | A | -0.124 | 0.126 | -0.114 | -0.194 | 0.057 | 0.083 |
| 181.3 | A | 0.005 | 0.233 | 0.217 | 0.066 | -0.003 | 0.016 |
| 185.1 | A | -0.126 | 0.158 | -0.262 | 0.044 | -0.148 | -0.055 |
| 185.3 | A | 0.229 | -0.033 | 0.067 | -0.040 | 0.049 | -0.097 |
| 189.8 | A | 0.007 | -0.205 | -0.060 | -0.001 | 0.103 | -0.100 |
| 195.1 | A | 0.133 | -0.315 | -0.006 | -0.058 | -0.022 | -0.025 |
| 196.9 | A | -0.090 | -0.069 | 0.004 | -0.274 | -0.087 | 0.103 |
| 198.4 | A | 0.095 | 0.307 | -0.154 | 0.086 | 0.030 | -0.087 |
| 202.6 | A | -0.070 | -0.213 | 0.202 | 0.096 | 0.091 | -0.044 |
| 204.8 | A | 0.091 | -0.165 | -0.108 | 0.164 | 0.024 | -0.114 |
| 208.2 | A | -0.268 | -0.238 | 0.001 | 0.097 | 0.120 | -0.066 |
| 212.4 | A | -0.021 | 0.093 | -0.051 | 0.064 | 0.028 | -0.071 |
| 216.3 | A | -0.270 | -0.009 | -0.043 | 0.038 | -0.067 | -0.012 |
| 218.7 | A | 0.135 | -0.123 | -0.160 | 0.060 | -0.125 | -0.039 |
| 218.9 | A | 0.207 | -0.154 | 0.162 | -0.120 | -0.013 | -0.130 |
| 223.3 | A | 0.099 | -0.152 | 0.099 | 0.010 | -0.178 | 0.027 |
| 228.4 | A | 0.071 | -0.229 | 0.009 | -0.123 | 0.235 | -0.090 |
| 231.5 | A | -0.208 | -0.157 | -0.218 | 0.053 | -0.211 | -0.038 |
| 234.3 | A | -0.081 | 0.169 | -0.051 | -0.037 | -0.065 | 0.120 |
| 238.2 | A | 0.187 | -0.182 | -0.220 | 0.116 | 0.002 | -0.099 |
| 241.8 | A | 0.049 | -0.317 | 0.233 | -0.125 | 0.072 | -0.050 |
| 246.1 | A | -0.039 | -0.192 | -0.023 | 0.067 | -0.206 | -0.044 |
| 247.9 | A | -0.121 | -0.008 | 0.048 | 0.256 | -0.081 | -0.035 |
| 254.8 | A | -0.038 | 0.038 | -0.107 | 0.045 | 0.168 | -0.075 |
| 258.0 | A | 0.181 | -0.093 | 0.061 | 0.091 | 0.150 | 0.086 |
| 258.7 | A | -0.044 | 0.099 | -0.218 | 0.138 | 0.097 | 0.016 |
| 262.9 | A | -0.124 | -0.075 | -0.103 | -0.474 | 0.048 | 0.127 |
| 264.7 | A | 0.117 | -0.262 | -0.125 | 0.209 | 0.322 | 0.016 |
| 267.0 | A | -0.185 | 0.077 | 0.046 | -0.033 | 0.245 | -0.070 |
| 268.8 | A | -0.034 | 0.106 | 0.224 | 0.189 | -0.008 | -0.108 |
| 273.8 | A | 0.313 | 0.236 | -0.158 | -0.135 | 0.023 | -0.001 |
| 279.5 | A | 0.225 | 0.360 | 0.083 | 0.098 | 0.087 | 0.073 |
| 283.5 | A | -0.087 | -0.385 | 0.004 | -0.050 | 0.219 | 0.115 |
| 286.4 | A | 0.280 | 0.345 | 0.233 | 0.154 | 0.008 | -0.054 |
| 290.0 | A | 0.180 | 0.075 | -0.132 | 0.024 | 0.054 | 0.008 |
| 292.2 | A | -0.059 | 0.194 | -0.157 | -0.181 | 0.049 | 0.002 |
| 297.3 | A | 0.364 | 0.020 | -0.052 | 0.203 | -0.370 | 0.174 |
| 305.9 | A | -0.501 | -0.533 | -0.283 | -0.011 | -0.185 | 0.034 |
| 310.0 | A | 0.107 | -0.152 | -0.030 | -0.090 | -0.059 | -0.142 |
| 315.0 | A | -0.289 | -0.419 | -0.251 | 0.341 | 0.197 | 0.007 |
| 324.1 | A | -0.333 | 0.288 | -0.018 | 0.081 | -0.180 | 0.067 |
| 326.5 | A | 0.247 | 0.011 | -0.116 | -0.273 | -0.036 | 0.001 |
| 333.1 | A | 0.286 | -0.085 | 0.087 | 0.108 | 0.073 | -0.050 |
| 338.2 | A | 0.418 | -0.066 | 0.289 | -0.245 | 0.083 | -0.151 |
| 340.0 | A | 0.173 | -0.313 | -0.055 | -0.305 | -0.332 | -0.186 |
| 347.6 | A | 0.572 | -0.008 | 0.050 | 0.178 | -0.031 | -0.301 |
| 367.0 | A | 0.210 | 0.066 | 0.037 | 0.013 | -0.006 | 0.110 |
| 381.4 | A | 0.391 | 0.476 | 0.058 | -0.178 | -0.197 | 0.074 |
| 385.0 | A | -0.015 | -0.109 | 0.262 | -0.091 | 0.104 | 0.002 |
| 389.5 | A | 0.222 | 0.088 | -0.143 | 0.001 | 0.024 | 0.112 |
| 396.6 | A | -0.212 | 0.422 | 0.049 | 0.140 | 0.200 | 0.166 |
| 400.7 | A | -0.335 | 0.085 | 0.094 | -0.217 | -0.161 | 0.037 |
| 409.7 | A | -0.179 | -0.550 | 0.260 | 0.056 | -0.243 | 0.223 |
| 414.6 | A | -0.471 | 0.212 | -0.379 | 0.126 | 0.074 | 0.055 |
| 424.7 | A | 0.330 | 0.348 | 0.291 | 0.083 | -0.080 | 0.207 |
| 437.2 | A | 0.171 | 0.584 | 0.120 | -0.049 | -0.129 | -0.034 |
| 440.0 | A | -0.045 | 0.378 | 0.201 | -0.411 | -0.082 | 0.052 |
| 443.6 | A | 0.128 | 0.179 | -0.054 | 0.398 | 0.229 | -0.234 |
| 457.2 | A | -0.526 | 0.406 | 0.207 | 0.283 | -0.072 | 0.467 |
| 459.4 | A | -0.265 | -0.049 | -0.065 | -0.340 | -0.270 | -0.228 |
| 463.6 | A | -0.380 | -0.064 | -0.105 | 0.221 | 0.342 | 0.189 |
| 470.3 | A | 0.136 | 0.152 | 0.235 | -0.322 | -0.299 | 0.050 |
| 470.8 | A | -0.248 | -0.135 | -0.358 | 0.041 | 0.483 | 0.107 |
| 476.8 | A | 0.352 | -0.103 | -0.037 | 0.140 | -0.344 | -0.077 |
| 478.3 | A | -0.058 | -0.988 | -0.350 | -0.216 | -0.228 | -0.013 |
| 489.8 | A | 0.123 | 0.174 | 0.292 | -0.179 | -0.491 | -0.164 |
| 528.1 | A | -0.189 | 0.239 | 0.023 | -0.008 | 0.096 | -0.114 |
| 538.2 | A | -0.068 | -0.005 | -0.046 | -0.060 | -0.060 | 0.235 |
| 545.5 | A | -0.016 | 0.110 | 0.317 | 0.184 | -0.048 | 0.163 |
| 546.2 | A | -0.128 | -0.154 | -0.275 | -0.257 | 0.097 | 0.001 |
| 548.3 | A | -0.082 | 0.047 | 0.105 | 0.083 | -0.061 | -0.114 |
| 550.2 | A | -0.048 | 0.132 | 0.343 | -0.064 | 0.132 | -0.101 |
| 556.7 | A | -0.086 | -0.181 | -0.099 | 0.056 | -0.133 | -0.023 |
| 558.2 | A | -0.295 | 0.418 | 0.220 | 0.106 | -0.245 | 0.003 |
| 565.9 | A | -0.129 | 0.271 | 0.242 | -0.150 | 0.136 | -0.153 |
| 574.4 | A | 0.231 | 0.207 | -0.335 | 0.082 | 0.070 | 0.085 |
| 575.3 | A | -0.371 | -0.020 | -0.603 | 0.024 | 0.048 | -0.300 |
| 582.9 | A | 0.187 | -0.251 | 0.421 | 0.009 | 0.105 | -0.093 |
| 586.1 | A | 0.071 | -0.285 | 0.403 | 0.230 | 0.337 | -0.202 |
| 588.6 | A | 0.002 | -0.087 | -0.015 | -0.049 | -0.165 | 0.108 |
| 603.4 | A | -0.158 | 0.247 | 0.250 | -0.063 | -0.089 | -0.112 |
| 606.4 | A | -0.269 | 0.033 | 0.083 | -0.248 | 0.384 | 0.068 |
| 610.9 | A | 0.487 | 0.256 | 0.234 | 0.183 | -0.161 | 0.083 |
| 615.6 | A | -0.468 | -0.145 | -0.292 | 0.268 | -0.246 | 0.062 |
| 622.8 | A | 0.320 | 0.100 | 0.144 | -0.124 | 0.245 | 0.006 |
| 625.9 | A | -0.011 | -0.464 | -0.371 | 0.251 | 0.255 | 0.035 |
| 627.8 | A | 0.273 | -0.232 | 0.082 | 0.019 | 0.429 | 0.070 |
| 644.8 | A | 0.134 | 0.085 | 0.175 | 0.074 | -0.118 | -0.076 |
| 653.9 | A | 0.365 | 0.048 | 0.188 | -0.110 | -0.069 | 0.021 |
| 660.4 | A | -0.077 | 0.103 | -0.097 | 0.176 | 0.120 | 0.069 |
| 919.8 | A | 0.541 | 0.568 | 0.713 | 0.078 | 0.092 | 0.329 |
| 931.8 | A | 0.048 | -0.104 | -0.602 | 0.050 | 1.116 | -0.860 |
| 959.0 | A | -0.884 | 0.544 | -0.602 | 0.118 | -0.600 | -0.367 |
| 966.4 | A | 0.932 | 1.069 | 1.016 | 0.122 | -0.328 | 0.010 |
| 980.7 | A | 0.811 | -0.145 | 0.482 | 0.063 | 0.656 | -0.184 |
| 984.1 | A | 1.381 | 1.966 | 0.606 | -0.093 | -0.233 | -0.694 |
| 986.1 | A | -0.301 | 0.749 | 0.034 | -0.347 | 0.568 | 0.623 |
| 991.2 | A | -0.428 | -1.938 | -0.897 | 0.108 | -0.215 | -0.632 |
| 991.6 | A | -1.680 | 0.301 | -0.961 | -0.118 | 0.316 | 0.667 |
| 995.7 | A | 0.140 | -0.473 | -0.366 | 0.213 | -0.421 | -0.386 |
| 998.7 | A | 0.617 | 1.200 | 0.908 | -0.320 | 0.268 | 0.279 |
| 1006.3 | A | -0.934 | 1.522 | 0.245 | 0.684 | -0.343 | 0.177 |
| 1007.8 | A | 0.516 | 0.185 | -0.016 | -0.152 | 0.131 | -0.286 |
| 1013.2 | A | -0.985 | -0.181 | -0.774 | 1.052 | -1.250 | 0.707 |
| 1018.5 | A | -0.081 | 0.019 | -0.450 | 1.055 | -0.340 | -0.410 |
| 1021.4 | A | -0.901 | -0.826 | -0.685 | -0.160 | -0.008 | 0.114 |
| 1023.7 | A | -0.193 | -0.618 | -0.399 | -0.346 | 1.380 | -0.707 |
| 1026.1 | A | 0.308 | 0.898 | -0.121 | -0.982 | 0.477 | -0.411 |
| 1034.9 | A | -0.026 | 0.501 | 0.251 | 0.389 | -0.038 | -0.448 |
| 1045.4 | A | -0.096 | -0.422 | -0.445 | -0.005 | -0.226 | 0.287 |
| 1048.8 | A | 0.760 | -0.969 | 0.462 | -0.610 | -0.518 | -0.346 |
| 1057.7 | A | 0.301 | 0.178 | 0.197 | 1.620 | -0.592 | -0.791 |
| 1060.4 | A | 0.669 | 0.434 | -0.425 | -0.704 | -0.236 | -0.027 |
| 1065.6 | A | 0.675 | -0.130 | 1.019 | 0.792 | -0.326 | -0.460 |
| 1079.4 | A | -0.481 | -0.503 | 0.137 | -0.439 | 0.235 | -0.580 |
| 1091.1 | A | -0.067 | 0.622 | 0.028 | -0.210 | -0.175 | -0.102 |
| 1100.2 | A | 1.065 | -0.468 | -0.075 | -0.129 | 0.281 | -0.254 |
| 1122.7 | A | -0.803 | -0.499 | -0.455 | -0.391 | 0.705 | 0.079 |
| 1128.1 | A | 0.114 | 0.081 | 0.163 | -0.382 | -0.208 | -0.221 |
| 1143.2 | A | -0.266 | -0.141 | -0.071 | -0.227 | -1.212 | -0.242 |
| 1154.4 | A | 0.621 | 0.154 | 0.946 | -0.392 | 0.002 | -0.187 |
| 1169.4 | A | -0.393 | -0.252 | -0.644 | -0.062 | -0.063 | -0.232 |

## The lines of a powder

A powder sees only a tensor's mean a and its anisotropy γ, summed in squares over any partners. The activity, here for each primitive cell, is 45a² + 7γ², and the depolarisation ratio is 3γ²/(45a² + 4γ²), which is 0.75 unless the mode keeps the whole symmetry. For the strongest line, at 1058 cm⁻¹ (A), a² = 0.0507 and γ² = 10.8122 Å⁴/amu, so 45a² + 7γ² = 77.97. A line's area is the activity times (ν₀ − ν)⁴ (n + 1)/ν, where ν₀ is the laser's 18,797 cm⁻¹ and n is the mode's occupation, here 0.006 at 300 K. These modes include polar ones. Light that is sent straight back makes a wave along its own path, whose field mixes those modes and moves some of their scattering to other frequencies. So the waves were found for 300 directions, and each one's scattering was shared among the modes that it is made of, with a weight of 1/(1 + (Δ/15 cm⁻¹)⁴) for its distance Δ from each. That usually lowers a polar line's activity, and mixing can raise it. The depolarisation ratios are those of the plain tensors. For this line the activity that is seen becomes 84.37. As the share of the light that is sent straight back, this line's is 7.34 × 10⁻⁹ per cm and steradian.

| cm⁻¹ | Symmetry | a² | γ² | Activity (Å⁴/amu) | Activity seen | Depolarisation | Area (strongest = 100) | Kinetic energy and motion |
| --- | --- | --- | --- | --- | --- | --- | --- | --- |
| 52.0 | A | 0.0014 | 0.0124 | 0.149 | 0.151 | 0.33 | 20.4 | O 63%, Ca 19% |
| 76.4 | A | 0.0026 | 0.0088 | 0.177 | 0.182 | 0.18 | 12.0 | O 44%, Ca 26%, P 16% |
| 80.1 | A | 0.0036 | 0.0090 | 0.226 | 0.226 | 0.14 | 13.6 | O 44%, Ca 29%, P 18% |
| 86.6 | A | 0.0039 | 0.0555 | 0.564 | 0.540 | 0.42 | 28.3 | O 49%, Ca 20%, P 17% |
| 93.3 | A | 0.0003 | 0.0522 | 0.377 | 0.376 | 0.71 | 17.2 | O 47%, P 21%, Sc 18%; shifts PO₄ groups |
| 96.1 | A | 0.0004 | 0.0312 | 0.236 | 0.253 | 0.66 | 11.0 | O 55%, Ca 16% |
| 102.9 | A | 0 | 0.0597 | 0.418 | 0.429 | 0.75 | 16.5 | O 67%, Ca 17% |
| 106.5 | A | 0.0002 | 0.0319 | 0.234 | 0.265 | 0.69 | 9.5 | O 73%, P 16% |
| 112.1 | A | 0.0049 | 0.0395 | 0.497 | 0.428 | 0.31 | 14.1 | O 48%, Ca 22%, Sc 17% |
| 114.7 | A | 0.0039 | 0.0161 | 0.287 | 0.319 | 0.20 | 10.1 | O 61%, Ca 16% |
| 121.0 | A | 0.0012 | 0.0307 | 0.268 | 0.271 | 0.52 | 7.8 | O 53%, Ca 26% |
| 124.0 | A | 0.0001 | 0.133 | 0.934 | 0.861 | 0.74 | 23.7 | O 66%, Ca 18% |
| 128.5 | A | 0.0005 | 0.117 | 0.840 | 0.841 | 0.72 | 21.8 | O 55%, Ca 29% |
| 131.7 | A | 0 | 0.0275 | 0.193 | 0.236 | 0.74 | 5.9 | O 57%, Ca 21% |
| 136.1 | A | 0.0108 | 0.117 | 1.31 | 1.27 | 0.37 | 29.7 | O 41%, Ca 40% |
| 140.7 | A | 0.0019 | 0.0448 | 0.400 | 0.520 | 0.51 | 11.5 | O 61%, Ca 18% |
| 142.4 | A | 0 | 0.0629 | 0.442 | 0.448 | 0.75 | 9.7 | O 47%, Ca 36% |
| 146.8 | A | 0.0031 | 0.0166 | 0.257 | 0.281 | 0.24 | 5.8 | O 51%, Ca 24%, P 16% |
| 157.2 | A | 0.0290 | 0.246 | 3.02 | 2.93 | 0.32 | 53.4 | O 45%, Ca 41% |
| 160.1 | A | 0.0002 | 0.0596 | 0.427 | 0.467 | 0.72 | 8.3 | O 57%, Ca 19% |
| 161.5 | A | 0.0005 | 0.109 | 0.789 | 0.835 | 0.71 | 14.5 | O 56%, Ca 28% |
| 165.2 | A | 0.0037 | 0.216 | 1.67 | 1.40 | 0.63 | 23.4 | O 60%, Ca 28% |
| 166.8 | A | 0.0109 | 0.0876 | 1.10 | 1.45 | 0.31 | 23.9 | O 63%, Ca 19% |
| 169.1 | A | 0.0059 | 0.0235 | 0.429 | 0.487 | 0.20 | 7.8 | O 64%, Ca 21% |
| 175.3 | A | 0.0052 | 0.0949 | 0.898 | 0.960 | 0.46 | 14.6 | O 59%, Ca 25% |
| 176.4 | A | 0.0014 | 0.203 | 1.48 | 1.32 | 0.70 | 19.9 | O 66%, Ca 24% |
| 181.3 | A | 0.0230 | 0.0624 | 1.47 | 1.50 | 0.15 | 21.6 | O 59%, Ca 26% |
| 185.1 | A | 0.0059 | 0.218 | 1.79 | 1.66 | 0.58 | 23.1 | O 52%, Ca 31% |
| 185.3 | A | 0.0076 | 0.0928 | 0.993 | 1.04 | 0.39 | 14.4 | O 59%, Ca 28% |
| 189.8 | A | 0.0074 | 0.0975 | 1.02 | 1.10 | 0.40 | 14.7 | O 57%, Ca 21% |
| 195.1 | A | 0.0040 | 0.171 | 1.37 | 1.39 | 0.60 | 17.7 | O 66%, Ca 20% |
| 196.9 | A | 0.0027 | 0.286 | 2.12 | 2.06 | 0.68 | 25.8 | O 73%; turns PO₄ groups |
| 198.4 | A | 0.0069 | 0.207 | 1.76 | 1.96 | 0.55 | 24.2 | O 52%, Ca 32% |
| 202.6 | A | 0.0007 | 0.192 | 1.38 | 1.48 | 0.72 | 17.7 | O 64%, Ca 16% |
| 204.8 | A | 0.0037 | 0.176 | 1.40 | 1.46 | 0.61 | 17.1 | O 65%, Ca 16% |
| 208.2 | A | 0.0285 | 0.150 | 2.33 | 1.55 | 0.24 | 17.7 | O 63%, Ca 19% |
| 212.4 | A | 0 | 0.0472 | 0.333 | 0.521 | 0.74 | 5.8 | O 47%, Ca 33% |
| 216.3 | A | 0.0115 | 0.0781 | 1.06 | 1.42 | 0.28 | 15.2 | O 61%, Ca 18% |
| 218.7 | A | 0.0024 | 0.139 | 1.09 | 1.31 | 0.63 | 13.8 | O 55%, Sc 19%, Ca 18% |
| 218.9 | A | 0.0052 | 0.210 | 1.70 | 1.43 | 0.59 | 15.0 | O 60%, Ca 19% |
| 223.3 | A | 0.0002 | 0.161 | 1.14 | 1.09 | 0.74 | 11.1 | O 62%, Ca 23% |
| 228.4 | A | 0.0024 | 0.310 | 2.28 | 2.07 | 0.69 | 20.4 | O 53%, Ca 26% |
| 231.5 | A | 0.0378 | 0.150 | 2.75 | 2.67 | 0.20 | 25.7 | O 61%, Ca 28% |
| 234.3 | A | 0.0001 | 0.116 | 0.819 | 1.03 | 0.74 | 9.7 | O 56%, Ca 22% |
| 238.2 | A | 0.0051 | 0.221 | 1.78 | 1.75 | 0.59 | 16.1 | O 59%, Ca 25% |
| 241.8 | A | 0.0001 | 0.305 | 2.14 | 1.96 | 0.75 | 17.6 | O 54%, Ca 31% |
| 246.1 | A | 0.0071 | 0.173 | 1.53 | 1.64 | 0.51 | 14.4 | O 55%, Ca 24% |
| 247.9 | A | 0.0007 | 0.243 | 1.73 | 1.81 | 0.73 | 15.6 | O 54%, Ca 20%, Sc 17% |
| 254.8 | A | 0.0013 | 0.123 | 0.923 | 0.898 | 0.67 | 7.4 | O 54%, Ca 29% |
| 258.0 | A | 0.0025 | 0.171 | 1.31 | 1.55 | 0.64 | 12.5 | O 54%, Ca 29% |
| 258.7 | A | 0.0030 | 0.161 | 1.26 | 1.80 | 0.62 | 14.6 | O 51%, Ca 27%, Sc 16% |
| 262.9 | A | 0.0102 | 0.730 | 5.57 | 4.39 | 0.65 | 34.6 | O 52%, Ca 30% |
| 264.7 | A | 0.0081 | 0.553 | 4.23 | 4.01 | 0.64 | 31.3 | O 58%, Sc 20% |
| 267.0 | A | 0.0004 | 0.259 | 1.84 | 2.02 | 0.74 | 15.5 | O 55%, Ca 25%, Sc 16% |
| 268.8 | A | 0.0097 | 0.192 | 1.78 | 1.79 | 0.48 | 13.6 | O 46%, Ca 30%, Sc 17% |
| 273.8 | A | 0.0170 | 0.248 | 2.50 | 1.94 | 0.42 | 14.4 | O 50%, Ca 29% |
| 279.5 | A | 0.0495 | 0.125 | 3.10 | 3.74 | 0.14 | 26.8 | O 48%, Ca 37% |
| 283.5 | A | 0.0243 | 0.315 | 3.30 | 3.48 | 0.40 | 24.4 | O 55%, Sc 24% |
| 286.4 | A | 0.0816 | 0.0900 | 4.30 | 3.72 | 0.07 | 25.7 | O 55%, Ca 21%, Sc 20% |
| 290.0 | A | 0.0017 | 0.0861 | 0.678 | 1.97 | 0.62 | 13.4 | O 48%, Ca 32% |
| 292.2 | A | 0.0001 | 0.203 | 1.43 | 1.55 | 0.75 | 10.4 | O 51%, Ca 28%, Sc 16% |
| 297.3 | A | 0.0122 | 0.774 | 5.97 | 5.23 | 0.64 | 34.1 | O 46%, Ca 36% |
| 305.9 | A | 0.193 | 0.162 | 9.81 | 6.67 | 0.05 | 41.7 | O 51%, Sc 22%, Ca 20% |
| 310.0 | A | 0.0006 | 0.146 | 1.05 | 1.60 | 0.72 | 9.8 | O 56%, Ca 21%, Sc 17% |
| 315.0 | A | 0.102 | 0.489 | 8.02 | 6.40 | 0.22 | 38.3 | O 53%, Sc 30% |
| 324.1 | A | 0.0004 | 0.420 | 2.96 | 2.56 | 0.74 | 14.7 | O 44%, Ca 24%, Sc 23% |
| 326.5 | A | 0.0022 | 0.330 | 2.41 | 2.51 | 0.70 | 14.2 | Sc 45%, O 43% |
| 333.1 | A | 0.0092 | 0.162 | 1.55 | 2.50 | 0.46 | 13.8 | Ca 44%, O 33%, Sc 20% |
| 338.2 | A | 0.0456 | 0.459 | 5.26 | 4.27 | 0.35 | 23.0 | O 46%, Sc 34% |
| 340.0 | A | 0.0042 | 0.891 | 6.42 | 4.09 | 0.71 | 21.8 | O 50%, Sc 33% |
| 347.6 | A | 0.0418 | 0.676 | 6.61 | 5.76 | 0.44 | 29.8 | O 47%, Sc 42% |
| 367.0 | A | 0.0108 | 0.0625 | 0.925 | 1.45 | 0.25 | 6.9 | O 49%, Sc 39% |
| 381.4 | A | 0.0951 | 0.373 | 6.89 | 3.10 | 0.19 | 14.0 | O 56%, Sc 28% |
| 385.0 | A | 0.0021 | 0.169 | 1.28 | 2.35 | 0.66 | 10.5 | O 56%, Sc 31% |
| 389.5 | A | 0.0031 | 0.141 | 1.13 | 1.33 | 0.60 | 5.9 | O 66%, Sc 21% |
| 396.6 | A | 0.0075 | 0.566 | 4.30 | 4.13 | 0.65 | 17.6 | O 89%; bends PO₄ groups |
| 400.7 | A | 0.0027 | 0.403 | 2.94 | 3.67 | 0.70 | 15.4 | O 96%; bends PO₄ groups |
| 409.7 | A | 0.0245 | 0.830 | 6.91 | 4.68 | 0.56 | 19.1 | O 89%; bends PO₄ groups |
| 414.6 | A | 0.0453 | 0.486 | 5.44 | 5.11 | 0.37 | 20.5 | O 88%; bends PO₄ groups |
| 424.7 | A | 0.104 | 0.171 | 5.89 | 4.99 | 0.10 | 19.4 | O 94%; bends PO₄ groups |
| 437.2 | A | 0.0851 | 0.256 | 5.62 | 6.24 | 0.16 | 23.2 | O 83%; bends PO₄ groups |
| 440.0 | A | 0.0316 | 0.671 | 6.12 | 4.37 | 0.49 | 16.1 | O 76%; bends PO₄ groups |
| 443.6 | A | 0.0071 | 0.841 | 6.21 | 6.19 | 0.68 | 22.6 | O 89%; bends PO₄ groups |
| 457.2 | A | 0.0008 | 1.63 | 11.5 | 8.43 | 0.75 | 29.5 | O 89%; bends PO₄ groups |
| 459.4 | A | 0.0160 | 0.764 | 6.07 | 6.34 | 0.61 | 22.1 | O 96%; bends PO₄ groups |
| 463.6 | A | 0.0336 | 0.693 | 6.37 | 6.12 | 0.49 | 21.0 | O 92%; bends PO₄ groups |
| 470.3 | A | 0.0304 | 0.595 | 5.53 | 6.93 | 0.48 | 23.3 | O 92%; bends PO₄ groups |
| 470.8 | A | 0.0611 | 0.776 | 8.18 | 7.15 | 0.40 | 24.1 | O 89%; bends PO₄ groups |
| 476.8 | A | 0.0050 | 0.612 | 4.51 | 7.54 | 0.69 | 24.9 | O 87%; bends PO₄ groups |
| 478.3 | A | 0.216 | 0.975 | 16.6 | 12.6 | 0.21 | 41.4 | O 91%; bends PO₄ groups |
| 489.8 | A | 0.0385 | 0.922 | 8.18 | 8.40 | 0.51 | 26.8 | O 88%; bends PO₄ groups |
| 528.1 | A | 0.0006 | 0.204 | 1.45 | 1.79 | 0.73 | 5.2 | O 72%, P 27%; bends PO₄ groups |
| 538.2 | A | 0.0016 | 0.190 | 1.40 | 1.33 | 0.69 | 3.7 | O 72%, P 26%; bends PO₄ groups |
| 545.5 | A | 0.0187 | 0.272 | 2.75 | 1.88 | 0.42 | 5.2 | O 68%, P 30%; bends PO₄ groups |
| 546.2 | A | 0.0345 | 0.245 | 3.27 | 2.47 | 0.29 | 6.8 | O 70%, P 27%; bends PO₄ groups |
| 548.3 | A | 0.0005 | 0.0981 | 0.711 | 1.53 | 0.71 | 4.2 | O 74%, P 23%; bends PO₄ groups |
| 550.2 | A | 0.0203 | 0.210 | 2.38 | 2.46 | 0.36 | 6.7 | O 70%, P 29%; bends PO₄ groups |
| 556.7 | A | 0.0148 | 0.0719 | 1.17 | 1.73 | 0.23 | 4.6 | O 71%, P 26%; bends PO₄ groups |
| 558.2 | A | 0.0131 | 0.620 | 4.93 | 4.27 | 0.61 | 11.4 | O 71%, P 27%; bends PO₄ groups |
| 565.9 | A | 0.0164 | 0.342 | 3.13 | 2.83 | 0.49 | 7.4 | O 73%, P 24%; bends PO₄ groups |
| 574.4 | A | 0.0012 | 0.364 | 2.60 | 3.47 | 0.72 | 8.9 | O 70%, P 27%; bends PO₄ groups |
| 575.3 | A | 0.110 | 0.537 | 8.70 | 7.59 | 0.23 | 19.5 | O 70%, P 27%; bends PO₄ groups |
| 582.9 | A | 0.0141 | 0.408 | 3.49 | 4.94 | 0.54 | 12.5 | O 75%, P 23%; bends PO₄ groups |
| 586.1 | A | 0.0040 | 0.975 | 7.01 | 5.74 | 0.72 | 14.4 | O 72%, P 26%; bends PO₄ groups |
| 588.6 | A | 0.0011 | 0.131 | 0.965 | 1.87 | 0.68 | 4.7 | O 67%, P 29%; bends PO₄ groups |
| 603.4 | A | 0.0128 | 0.239 | 2.25 | 2.72 | 0.47 | 6.6 | O 70%, P 26%; bends PO₄ groups |
| 606.4 | A | 0.0026 | 0.749 | 5.36 | 4.80 | 0.72 | 11.5 | O 72%, P 25%; bends PO₄ groups |
| 610.9 | A | 0.106 | 0.258 | 6.58 | 5.86 | 0.13 | 13.9 | O 73%, P 24%; bends PO₄ groups |
| 615.6 | A | 0.0908 | 0.487 | 7.50 | 5.76 | 0.24 | 13.6 | O 70%, P 26%; bends PO₄ groups |
| 622.8 | A | 0.0353 | 0.267 | 3.46 | 3.37 | 0.30 | 7.8 | O 73%, P 23%; bends PO₄ groups |
| 625.9 | A | 0.0795 | 0.561 | 7.50 | 7.07 | 0.29 | 16.3 | O 74%, P 23%; bends PO₄ groups |
| 627.8 | A | 0.0017 | 0.762 | 5.41 | 5.87 | 0.73 | 13.5 | O 74%, P 23%; bends PO₄ groups |
| 644.8 | A | 0.0173 | 0.0810 | 1.35 | 1.66 | 0.22 | 3.7 | O 75%, P 19%; bends PO₄ groups |
| 653.9 | A | 0.0401 | 0.128 | 2.70 | 2.72 | 0.17 | 5.9 | O 77%, P 19%; bends PO₄ groups |
| 660.4 | A | 0.0006 | 0.187 | 1.33 | 1.51 | 0.73 | 3.2 | O 74%, P 20%; bends PO₄ groups |
| 919.8 | A | 0.369 | 0.395 | 19.4 | 22.1 | 0.07 | 31.2 | O 75%, P 24%; stretches P–O |
| 931.8 | A | 0.0480 | 6.31 | 46.3 | 44.0 | 0.69 | 61.2 | O 68%, P 32%; stretches P–O out of phase |
| 959.0 | A | 0.0986 | 3.24 | 27.1 | 24.3 | 0.56 | 32.6 | O 77%, P 23%; stretches P–O |
| 966.4 | A | 1.01 | 0.383 | 48.2 | 45.3 | 0.02 | 60.1 | O 98%; stretches P–O symmetrically |
| 980.7 | A | 0.147 | 2.11 | 21.4 | 38.2 | 0.42 | 49.8 | O 82%, P 18%; stretches P–O |
| 984.1 | A | 1.74 | 3.03 | 99.3 | 70.8 | 0.10 | 91.9 | O 80%, P 19%; stretches P–O |
| 986.1 | A | 0.0259 | 3.36 | 24.7 | 36.7 | 0.69 | 47.5 | O 84%, P 16%; stretches P–O |
| 991.2 | A | 1.18 | 3.16 | 75.4 | 67.7 | 0.14 | 87.1 | O 89%; stretches P–O |
| 991.6 | A | 0.608 | 4.69 | 60.2 | 47.3 | 0.31 | 60.8 | O 77%, P 23%; stretches P–O |
| 995.7 | A | 0.0543 | 1.44 | 12.5 | 18.5 | 0.53 | 23.6 | O 74%, P 26%; stretches P–O |
| 998.7 | A | 0.825 | 1.01 | 44.2 | 47.0 | 0.07 | 59.9 | O 91%; stretches P–O |
| 1006.3 | A | 0.0770 | 6.38 | 48.1 | 36.0 | 0.66 | 45.4 | O 65%, P 35%; stretches P–O out of phase |
| 1007.8 | A | 0.0522 | 0.583 | 6.43 | 22.8 | 0.37 | 28.8 | O 66%, P 33%; stretches P–O out of phase |
| 1013.2 | A | 0.418 | 10.0 | 89.0 | 65.0 | 0.51 | 81.3 | O 74%, P 26%; stretches P–O |
| 1018.5 | A | 0.0291 | 4.37 | 31.9 | 45.7 | 0.70 | 56.8 | O 63%, P 37%; stretches P–O out of phase |
| 1021.4 | A | 0.646 | 0.153 | 30.1 | 46.2 | 0.02 | 57.2 | O 74%, P 25%; stretches P–O |
| 1023.7 | A | 0.162 | 7.71 | 61.3 | 44.1 | 0.61 | 54.4 | O 68%, P 32%; stretches P–O out of phase |
| 1026.1 | A | 0.131 | 4.87 | 39.9 | 30.2 | 0.58 | 37.2 | O 61%, P 38%; stretches P–O out of phase |
| 1034.9 | A | 0.0586 | 1.27 | 11.5 | 14.9 | 0.49 | 18.1 | O 61%, P 38%; stretches P–O out of phase |
| 1045.4 | A | 0.103 | 0.514 | 8.24 | 10.7 | 0.23 | 12.9 | O 59%, P 40%; stretches P–O out of phase |
| 1048.8 | A | 0.0071 | 4.85 | 34.2 | 25.6 | 0.74 | 30.6 | O 60%, P 40%; stretches P–O out of phase |
| 1057.7 | A | 0.0507 | 10.8 | 78.0 | 84.4 | 0.71 | 100.0 | O 59%, P 40%; stretches P–O out of phase |
| 1060.4 | A | 0.0510 | 2.65 | 20.8 | 20.7 | 0.62 | 24.4 | O 60%, P 40%; stretches P–O out of phase |
| 1065.6 | A | 0.272 | 3.88 | 39.4 | 29.6 | 0.42 | 34.8 | O 65%, P 35%; stretches P–O out of phase |
| 1079.4 | A | 0.0797 | 2.15 | 18.6 | 15.7 | 0.53 | 18.1 | O 62%, P 38%; stretches P–O out of phase |
| 1091.1 | A | 0.0378 | 0.674 | 6.42 | 6.60 | 0.46 | 7.5 | O 58%, P 42%; stretches P–O out of phase |
| 1100.2 | A | 0.0303 | 2.38 | 18.0 | 12.0 | 0.66 | 13.5 | O 58%, P 42%; stretches P–O out of phase |
| 1122.7 | A | 0.343 | 2.08 | 30.0 | 21.0 | 0.26 | 23.0 | O 59%, P 41%; stretches P–O out of phase |
| 1128.1 | A | 0.0142 | 0.718 | 5.67 | 10.5 | 0.61 | 11.5 | O 60%, P 40%; stretches P–O out of phase |
| 1143.2 | A | 0.0254 | 4.77 | 34.5 | 23.3 | 0.71 | 25.0 | O 61%, P 38%; stretches P–O out of phase |
| 1154.4 | A | 0.329 | 1.04 | 22.1 | 19.3 | 0.16 | 20.5 | O 59%, P 40%; stretches P–O out of phase |
| 1169.4 | A | 0.185 | 0.303 | 10.4 | 10.2 | 0.10 | 10.6 | O 60%, P 40%; stretches P–O out of phase |

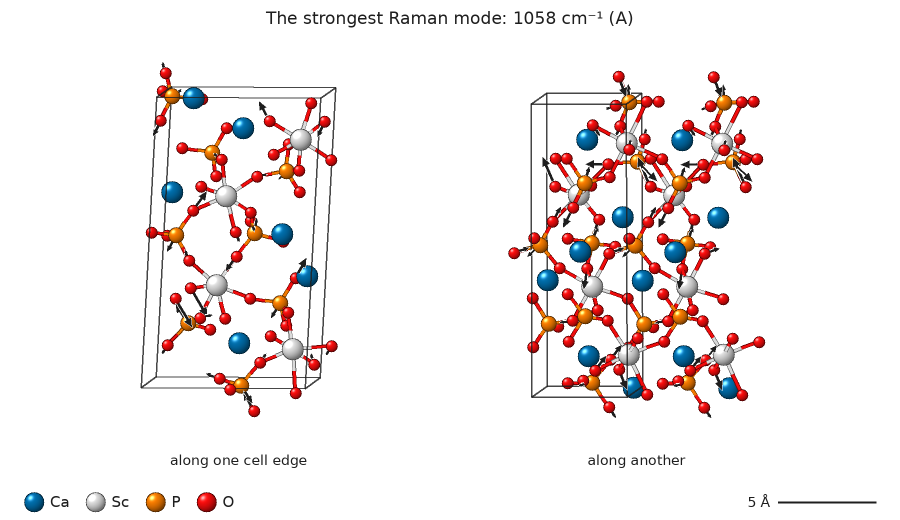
The strongest Raman mode of polymorph F1 of Ca3Sc2P4O16, at 1058 cm⁻¹ (A). Its kinetic energy and motion: O 59%, P 40%; stretches P–O out of phase. The arrows give the atoms' displacements, much enlarged and seen along two edges of the cell. Those under 15% of the largest are left out.

With each line a Lorentzian of 6 cm⁻¹, an assumed width, the spectrum's peaks are as follows, in % of the tallest.

| cm⁻¹ | Height |
| --- | --- |
| 52 | 10.8 |
| 80 | 13.1 |
| 86 | 18.8 |
| 94 | 16.4 |
| 103 | 14.7 |
| 113 | 15.2 |
| 124 | 21.1 |
| 128 | 21.0 |
| 136 | 22.8 |
| 140 | 18.2 |
| 158 | 37.0 |
| 166 | 33.9 |
| 176 | 27.0 |
| 185 | 31.4 |
| 197 | 37.7 |
| 202 | 28.3 |
| 218 | 26.7 |
| 231 | 26.7 |
| 239 | 21.1 |
| 242 | 21.3 |
| 247 | 21.9 |
| 264 | 42.9 |
| 274 | 20.2 |
| 285 | 30.2 |
| 297 | 25.6 |
| 306 | 28.8 |
| 315 | 25.9 |
| 325 | 17.8 |
| 339 | 25.4 |
| 347 | 19.1 |
| 367 | 5.5 |
| 382 | 11.5 |
| 397 | 14.3 |
| 400 | 13.8 |
| 410 | 15.1 |
| 414 | 15.5 |
| 425 | 13.1 |
| 439 | 21.5 |
| 458 | 28.9 |
| 471 | 32.5 |
| 478 | 37.3 |
| 490 | 16.7 |
| 528 | 3.8 |
| 539 | 4.1 |
| 547 | 10.1 |
| 558 | 10.1 |
| 566 | 7.2 |
| 575 | 16.6 |
| 586 | 13.6 |
| 607 | 11.3 |
| 611 | 12.4 |
| 615 | 11.7 |
| 626 | 16.3 |
| 645 | 3.1 |
| 654 | 3.9 |
| 660 | 2.6 |
| 920 | 18.2 |
| 932 | 32.7 |
| 960 | 24.0 |
| 966 | 37.6 |
| 985 | 90.1 |
| 991 | 100.0 |
| 1007 | 55.8 |
| 1013 | 65.6 |
| 1022 | 75.3 |
| 1034 | 20.0 |
| 1049 | 27.5 |
| 1058 | 62.8 |
| 1079 | 12.5 |
| 1091 | 6.6 |
| 1100 | 8.6 |
| 1123 | 13.9 |
| 1143 | 14.1 |
| 1154 | 11.7 |
| 1169 | 6.2 |

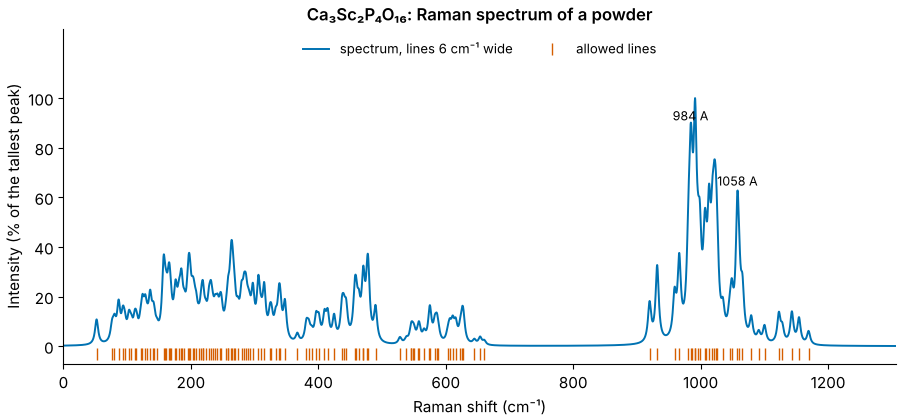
The Stokes Raman spectrum of a powder of polymorph F1 of Ca3Sc2P4O16, for a laser at 532 nm and 300 K, with resonance left out, with an assumed width of 6 cm⁻¹. The ticks mark every real line that symmetry allows.

## Error bars

The program's estimate of 0.0321 Å² is 0% of the largest slope, 7.15 Å². An area goes as a slope's square, so the strongest lines' areas are within about 1%, and weak lines' less well.

The error bars are numerical, and rounded up. They leave out the functional's own error, which is usually the larger, and all effects of temperature.

```
Our DFT code, r²SCAN, the Raman tensors by third-order perturbation theory: 50 atoms (P1 at rest), 3×2×1 k-points, 500 eV, 11 s on one NVIDIA H100 GPU
```

## Limits

The polarisability is the static one. Widths are assumed, and overtones and longitudinal lines are left out.
